# Thermal expansion and heat capacity: Zn4Cu5Si2, polymorph F1

Zn4Cu5Si2 is treated as an alloy, with no charges.

The phonons here are calculated in the learned interatomic potential that was used for the structure search.

A harmonic crystal doesn't expand. A real one does because its frequencies change with strain, so that straining it can lower the phonons' free energy at the cost of some elastic energy. Two routes are taken. The first expands to first order about the static structure, which gives every direction. The second finds the least of the free energy over several volumes, which also gives the bulk modulus against temperature, but it keeps the static shape of the cell at each volume. Neither includes the change of frequency that the phonons' own amplitudes bring.

Polymorph F1's values are those of ordering F1-1 (P2/m, 22 atoms) alone. It stands for 100% of the weight at 300 K, which is its own and that of any other orderings that weren't calculated and are assigned to it. It is periodic, so disorder among the sites isn't included.

## Polymorph F1

The ordering (P2/m, 22 atoms) was taken from DFT and relaxed again in the learned potential, since phonons need a structure at rest in the forces that are used. Its volume went from 12.665 to 12.950 Å³ per atom, a change of 2.2%, and the furthest that an atom moved within the cell was 0.031 Å. The conventional cell is then a = 5.927, b = 5.591 and c = 8.597 Å, with α = 90.0°, β = 90.1° and γ = 90.0°.

The force constants come from moving each of the 22 atoms of the primitive cell by ±0.02 Å along three axes, in a supercell of 2948 atoms whose shortest repeat is 36.2 Å. On a mesh of 10×10×6 wave vectors, which avoids Γ, the frequencies reach 10.01 THz and average 4.97 THz. The lowest is 0.35 THz, so none is imaginary.

The mesh's modes are spread as follows, per atom of the crystal. Each mode is divided among the elements by their shares of its kinetic energy.

| Frequency (THz) | All | Si | Cu | Zn |
| --- | --- | --- | --- | --- |
| 0.33 to 0.67 | 0.0015 | 0.0001 | 0.0008 | 0.0006 |
| 0.67 to 1.00 | 0.0077 | 0.0006 | 0.0039 | 0.0033 |
| 1.00 to 1.33 | 0.0183 | 0.0012 | 0.0091 | 0.0081 |
| 1.33 to 1.67 | 0.0420 | 0.0021 | 0.0202 | 0.0197 |
| 1.67 to 2.00 | 0.0880 | 0.0034 | 0.0409 | 0.0438 |
| 2.00 to 2.34 | 0.1289 | 0.0043 | 0.0602 | 0.0644 |
| 2.34 to 2.67 | 0.1758 | 0.0064 | 0.0838 | 0.0855 |
| 2.67 to 3.00 | 0.1759 | 0.0064 | 0.0878 | 0.0818 |
| 3.00 to 3.34 | 0.1892 | 0.0064 | 0.1064 | 0.0764 |
| 3.34 to 3.67 | 0.2024 | 0.0067 | 0.1277 | 0.0681 |
| 3.67 to 4.00 | 0.1738 | 0.0071 | 0.1132 | 0.0536 |
| 4.00 to 4.34 | 0.1958 | 0.0092 | 0.1338 | 0.0528 |
| 4.34 to 4.67 | 0.1945 | 0.0077 | 0.1222 | 0.0647 |
| 4.67 to 5.00 | 0.1392 | 0.0050 | 0.0725 | 0.0617 |
| 5.00 to 5.34 | 0.1336 | 0.0071 | 0.0566 | 0.0699 |
| 5.34 to 5.67 | 0.1639 | 0.0112 | 0.0742 | 0.0785 |
| 5.67 to 6.01 | 0.1541 | 0.0084 | 0.0624 | 0.0833 |
| 6.01 to 6.34 | 0.1286 | 0.0052 | 0.0537 | 0.0698 |
| 6.34 to 6.67 | 0.1264 | 0.0034 | 0.0551 | 0.0679 |
| 6.67 to 7.01 | 0.0147 | 0.0004 | 0.0061 | 0.0082 |
| 7.67 to 8.01 | 0.0232 | 0.0182 | 0.0042 | 0.0008 |
| 8.01 to 8.34 | 0.0802 | 0.0616 | 0.0156 | 0.0030 |
| 8.34 to 8.67 | 0.0639 | 0.0520 | 0.0089 | 0.0031 |
| 8.67 to 9.01 | 0.1406 | 0.1144 | 0.0195 | 0.0067 |
| 9.01 to 9.34 | 0.0848 | 0.0687 | 0.0101 | 0.0061 |
| 9.34 to 9.68 | 0.0618 | 0.0524 | 0.0059 | 0.0035 |
| 9.68 to 10.01 | 0.0909 | 0.0762 | 0.0091 | 0.0055 |

### Heat capacity and entropy

With x = hν/kT, a mode adds k·x²eˣ/(eˣ − 1)² to the heat capacity, k[x/(eˣ − 1) − ln(1 − e⁻ˣ)] to the entropy, and hν/2 + kT ln(1 − e⁻ˣ) to the free energy. These are averaged over the mesh, and given per atom. The mean square frequency is 29.92 THz², which corresponds to a Debye temperature of (h/k)·√(5⟨ν²⟩/3) = 339 K.

| T (K) | Free energy (meV) | Energy (meV) | Entropy (k) | Cv (k) | Cv (J/(g K)) |
| --- | --- | --- | --- | --- | --- |
| 0 | 30.82 | 30.82 | 0.0000 | 0.0000 | 0.0000 |
| 30 | 30.75 | 31.05 | 0.1149 | 0.3350 | 0.0482 |
| 40 | 30.60 | 31.46 | 0.2493 | 0.6175 | 0.0889 |
| 50 | 30.31 | 32.11 | 0.4181 | 0.9031 | 0.1300 |
| 75 | 28.90 | 34.74 | 0.9043 | 1.5043 | 0.2165 |
| 100 | 26.41 | 38.46 | 1.3984 | 1.9230 | 0.2768 |
| 125 | 22.90 | 42.93 | 1.8598 | 2.2053 | 0.3174 |
| 150 | 18.43 | 47.90 | 2.2800 | 2.3973 | 0.3451 |
| 200 | 6.99 | 58.78 | 3.0047 | 2.6265 | 0.3780 |
| 250 | −7.29 | 70.38 | 3.6052 | 2.7490 | 0.3957 |
| 300 | −23.94 | 82.40 | 4.1133 | 2.8208 | 0.4060 |
| 350 | −42.63 | 94.65 | 4.5518 | 2.8661 | 0.4125 |
| 400 | −63.09 | 107.07 | 4.9366 | 2.8963 | 0.4169 |
| 450 | −85.11 | 119.60 | 5.2791 | 2.9174 | 0.4199 |
| 500 | −108.53 | 132.20 | 5.5873 | 2.9328 | 0.4221 |
| 600 | −159.06 | 157.57 | 6.1239 | 2.9530 | 0.4250 |
| 700 | −213.85 | 183.08 | 6.5801 | 2.9653 | 0.4268 |
| 800 | −272.29 | 208.67 | 6.9766 | 2.9733 | 0.4280 |
| 900 | −333.95 | 234.31 | 7.3272 | 2.9789 | 0.4288 |
| 1000 | −398.47 | 260.00 | 7.6413 | 2.9829 | 0.4293 |

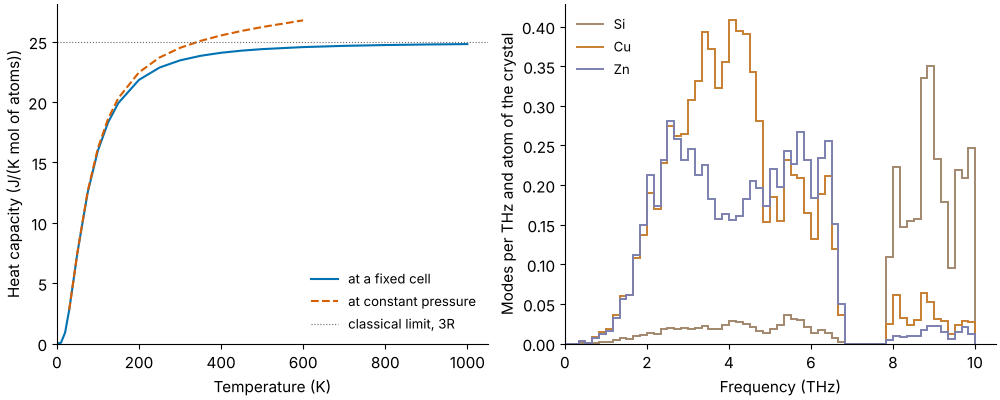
The lattice's heat capacity in F1 (left), and the density of the phonons from which it comes, divided among the elements by their shares of each mode's kinetic energy (right). The curve at constant pressure ends before the strain from warming passes 1.7% in the mean or 3% in one direction.

### Stiffness

The cell was strained by ±0.6% in each of the six Voigt directions, with shears as engineering strains, and its atoms were relaxed each time. x, y and z are the Cartesian axes in which the conventional cell's unit vectors are a = (1.000, 0.000, 0.000), b = (0.000, 1.000, 0.000), c = (−0.003, 0.000, 1.000). Stresses are in GPa, and positive in tension.

| Strain | xx | yy | zz | yz | xz | xy | Energy (meV/atom) | Largest shift (Å) |
| --- | --- | --- | --- | --- | --- | --- | --- | --- |
| +xx | 0.966 | 0.628 | 0.571 | 0.000 | 0.040 | 0.000 | 0.236 | 0.006 |
| −xx | −1.003 | −0.662 | −0.601 | 0.000 | −0.043 | 0.000 | 0.242 | 0.008 |
| +yy | 0.636 | 0.773 | 0.561 | 0.000 | −0.010 | 0.000 | 0.189 | 0.014 |
| −yy | −0.653 | −0.820 | −0.575 | 0.000 | 0.010 | 0.000 | 0.197 | 0.013 |
| +zz | 0.578 | 0.555 | 1.076 | 0.000 | 0.020 | 0.000 | 0.264 | 0.008 |
| −zz | −0.593 | −0.582 | −1.137 | 0.000 | −0.026 | 0.000 | 0.273 | 0.007 |
| +yz | −0.006 | −0.001 | −0.003 | 0.448 | 0.000 | 0.005 | 0.109 | 0.006 |
| −yz | −0.006 | −0.001 | −0.003 | −0.448 | 0.000 | −0.005 | 0.109 | 0.006 |
| +xz | 0.034 | −0.012 | 0.018 | 0.000 | 0.451 | 0.000 | 0.109 | 0.004 |
| −xz | −0.050 | 0.008 | −0.028 | 0.000 | −0.447 | 0.000 | 0.109 | 0.004 |
| +xy | −0.007 | −0.003 | −0.004 | 0.005 | 0.000 | 0.452 | 0.110 | 0.003 |
| −xy | −0.007 | −0.003 | −0.004 | −0.005 | 0.000 | −0.452 | 0.110 | 0.003 |

Each column of the stiffness is the difference between two such stresses over 0.012. So C₁₁ = (0.966 − (−1.003))/0.012 = 164.1 GPa. Making the matrix symmetric and giving it the relaxed structure's symmetry changes no entry by more than 0.1 GPa.

| C (GPa) | xx | yy | zz | yz | xz | xy |
| --- | --- | --- | --- | --- | --- | --- |
| xx | 164.1 | 107.5 | 97.7 | 0.0 | 6.9 | 0.0 |
| yy | 107.5 | 132.7 | 94.8 | 0.0 | −1.7 | 0.0 |
| zz | 97.7 | 94.8 | 184.4 | 0.0 | 3.9 | 0.0 |
| yz | 0.0 | 0.0 | 0.0 | 74.7 | 0.0 | 0.8 |
| xz | 6.9 | −1.7 | 3.9 | 0.0 | 74.8 | 0.0 |
| xy | 0.0 | 0.0 | 0.0 | 0.8 | 0.0 | 75.3 |

Its least eigenvalue is 37.9 GPa, so it resists every strain. Its inverse is the compliance S, and one over the sum of S's upper left nine entries is the static bulk modulus under even pressure, 117.6 GPa.

### Grüneisen parameters

The force constants were calculated again in each of the twelve strained cells. A mode with eigenvector e and angular frequency ω then has γᵢ = −⟨e|∂D/∂εᵢ|e⟩/(2ω²) = −∂ln ω/∂εᵢ, where D is the dynamical matrix, and its volume parameter is the mean of γ along x, y and z. The optical modes at Γ are these. Each tensor is given the relaxed structure's symmetry, since a supercell can have less. Modes within 0.005 THz share their mean.

| Mode | THz | Mostly | γ xx | γ yy | γ zz | γ volume |
| --- | --- | --- | --- | --- | --- | --- |
| 4 | 1.17 | Zn 51% | −8.33 | 19.38 | 9.45 | 6.83 |
| 5 | 2.03 | Zn 56% | 2.47 | 6.91 | 0.99 | 3.46 |
| 6 | 2.10 | Zn 63% | −1.13 | 7.68 | 2.69 | 3.08 |
| 7 | 2.58 | Zn 56% | 4.22 | 2.20 | 2.20 | 2.87 |
| 8 | 2.64 | Zn 54% | 2.27 | 4.30 | 1.79 | 2.79 |
| 9 | 2.68 | Cu 54% | 3.47 | 2.62 | 1.77 | 2.62 |
| 10 | 2.75 | Cu 68% | 1.70 | 7.82 | 0.03 | 3.19 |
| 11 | 2.82 | Cu 51% | 1.33 | 4.22 | 2.00 | 2.52 |
| 12 | 2.83 | Zn 53% | 2.41 | 3.75 | 2.01 | 2.72 |
| 13 | 2.86 | Zn 73% | 3.43 | 3.31 | 3.13 | 3.29 |
| 14 | 2.96 | Zn 56% | 1.64 | 4.40 | 2.78 | 2.94 |
| 15 | 3.07 | Zn 72% | 0.47 | 3.56 | 3.23 | 2.42 |
| 16 | 3.16 | Cu 66% | 2.64 | 5.21 | 2.60 | 3.48 |
| 17 | 3.28 | Cu 91% | 3.67 | 1.71 | 2.13 | 2.51 |
| 18 | 3.32 | Cu 54% | 2.27 | 2.36 | 2.27 | 2.30 |
| 19 | 3.39 | Cu 60% | 3.01 | 2.83 | 2.51 | 2.79 |
| 20 | 3.48 | Cu 72% | 3.00 | 1.92 | 2.24 | 2.39 |
| 21 | 3.58 | Cu 83% | 1.99 | 5.13 | 1.72 | 2.95 |
| 22 | 3.66 | Cu 90% | 2.88 | 1.49 | 2.63 | 2.33 |
| 23 | 3.73 | Cu 61% | 3.11 | 1.79 | 2.94 | 2.61 |
| 24 | 3.75 | Cu 91% | 2.83 | 1.53 | 2.86 | 2.41 |
| 25 | 3.81 | Cu 49% | 1.67 | 2.56 | 2.31 | 2.18 |
| 26 | 3.85 | Zn 54% | 2.52 | 2.42 | 2.17 | 2.37 |
| 27 | 3.93 | Cu 83% | 2.23 | 2.77 | 2.32 | 2.44 |
| 28 | 3.93 | Zn 89% | 2.23 | 2.77 | 2.32 | 2.44 |
| 29 | 4.12 | Cu 68% | 2.64 | 2.06 | 2.53 | 2.41 |
| 30 | 4.12 | Cu 67% | 3.58 | 1.46 | 2.21 | 2.41 |
| 31 | 4.24 | Zn 95% | 2.03 | 1.35 | 2.83 | 2.07 |
| 32 | 4.40 | Cu 86% | 2.53 | 1.72 | 2.03 | 2.09 |
| 33 | 4.41 | Cu 65% | 2.53 | 1.72 | 2.03 | 2.09 |
| 34 | 4.59 | Cu 86% | 2.53 | 1.24 | 2.21 | 1.99 |
| 35 | 4.62 | Cu 58% | 2.15 | 1.21 | 2.87 | 2.08 |
| 36 | 4.74 | Cu 78% | 2.40 | 0.98 | 2.10 | 1.83 |
| 37 | 4.83 | Zn 58% | 1.21 | 2.77 | 3.04 | 2.34 |
| 38 | 4.85 | Cu 85% | 1.37 | 1.65 | 3.91 | 2.31 |
| 39 | 4.88 | Cu 69% | 3.45 | 1.68 | 1.73 | 2.28 |
| 40 | 4.97 | Cu 55% | 2.50 | 1.39 | 3.17 | 2.35 |
| 41 | 4.98 | Zn 62% | 1.19 | 1.53 | 3.59 | 2.10 |
| 42 | 5.28 | Zn 64% | 2.57 | 2.07 | 2.23 | 2.29 |
| 43 | 5.34 | Zn 50% | 2.98 | 2.10 | 2.17 | 2.41 |
| 44 | 5.41 | Zn 49% | 2.13 | 1.86 | 2.70 | 2.23 |
| 45 | 5.54 | Zn 61% | 2.11 | 1.21 | 2.44 | 1.92 |
| 46 | 5.61 | Cu 87% | 0.56 | 1.44 | 3.95 | 1.98 |
| 47 | 5.70 | Zn 55% | 2.06 | 1.36 | 2.36 | 1.93 |
| 48 | 5.86 | Zn 62% | 1.84 | 2.71 | 2.29 | 2.28 |
| 49 | 6.17 | Zn 66% | 2.52 | 1.73 | 2.23 | 2.16 |
| 50 | 6.25 | Zn 57% | 2.41 | 1.97 | 2.53 | 2.30 |
| 51 | 6.33 | Cu 67% | 1.65 | 1.54 | 3.02 | 2.07 |
| 52 | 6.41 | Zn 65% | 1.71 | 2.19 | 2.20 | 2.04 |
| 53 | 6.64 | Zn 56% | 2.39 | 1.61 | 2.24 | 2.08 |
| 54 | 6.71 | Zn 67% | 2.33 | 1.69 | 2.20 | 2.08 |
| 55 | 7.95 | Si 86% | 1.71 | 0.93 | 3.17 | 1.94 |
| 56 | 8.08 | Si 72% | 2.17 | 1.90 | 0.84 | 1.63 |
| 57 | 8.32 | Si 72% | 2.40 | 1.82 | 0.86 | 1.70 |
| 58 | 8.79 | Si 80% | 1.36 | 2.09 | 1.21 | 1.55 |
| 59 | 8.86 | Si 84% | 2.29 | 1.46 | 2.43 | 2.06 |
| 60 | 8.96 | Si 77% | 1.83 | 0.77 | 2.19 | 1.59 |
| 61 | 9.02 | Si 89% | 1.44 | 2.15 | 0.88 | 1.49 |
| 62 | 9.08 | Si 80% | 2.15 | 0.73 | 2.33 | 1.74 |
| 63 | 9.18 | Si 73% | 2.43 | 1.01 | 1.11 | 1.52 |
| 64 | 9.57 | Si 82% | 2.44 | 1.28 | 1.57 | 1.76 |
| 65 | 9.83 | Si 80% | 2.73 | 1.49 | 1.11 | 1.77 |
| 66 | 10.01 | Si 88% | 2.78 | 1.36 | 0.76 | 1.63 |

Over the whole mesh, with the branches numbered by frequency at each wave vector:

| Branch | Range (THz) | Mean γ | Its standard deviation | Heat capacity at 300 K (k) | Mostly |
| --- | --- | --- | --- | --- | --- |
| 1 | 0.35 to 1.89 | 2.52 | 0.57 | 0.996 | Cu 50% |
| 2 | 0.41 to 2.01 | 2.47 | 0.50 | 0.994 | Cu 49% |
| 3 | 0.83 to 2.07 | 3.13 | 0.74 | 0.993 | Zn 51% |
| 4 | 1.24 to 2.17 | 2.93 | 0.53 | 0.992 | Zn 51% |
| 5 | 1.93 to 2.24 | 2.88 | 0.31 | 0.991 | Zn 51% |
| 6 | 2.09 to 2.40 | 2.82 | 0.33 | 0.989 | Zn 50% |
| 7 | 2.18 to 2.56 | 2.72 | 0.25 | 0.988 | Cu 49% |
| 8 | 2.32 to 2.62 | 2.68 | 0.24 | 0.987 | Zn 49% |
| 9 | 2.39 to 2.66 | 2.68 | 0.21 | 0.986 | Zn 50% |
| 10 | 2.46 to 2.74 | 2.73 | 0.21 | 0.986 | Cu 48% |
| 11 | 2.56 to 2.85 | 2.62 | 0.21 | 0.985 | Zn 49% |
| 12 | 2.65 to 2.95 | 2.64 | 0.21 | 0.984 | Cu 49% |
| 13 | 2.70 to 3.00 | 2.65 | 0.19 | 0.983 | Cu 50% |
| 14 | 2.81 to 3.11 | 2.64 | 0.20 | 0.982 | Cu 51% |
| 15 | 2.92 to 3.21 | 2.60 | 0.20 | 0.981 | Cu 54% |
| 16 | 3.00 to 3.27 | 2.57 | 0.21 | 0.979 | Cu 57% |
| 17 | 3.08 to 3.33 | 2.56 | 0.20 | 0.978 | Cu 56% |
| 18 | 3.10 to 3.40 | 2.49 | 0.20 | 0.977 | Cu 59% |
| 19 | 3.20 to 3.45 | 2.53 | 0.16 | 0.976 | Cu 59% |
| 20 | 3.25 to 3.54 | 2.49 | 0.17 | 0.975 | Cu 61% |
| 21 | 3.37 to 3.62 | 2.50 | 0.16 | 0.974 | Cu 65% |
| 22 | 3.47 to 3.68 | 2.49 | 0.16 | 0.973 | Cu 66% |
| 23 | 3.51 to 3.82 | 2.48 | 0.19 | 0.972 | Cu 64% |
| 24 | 3.61 to 3.93 | 2.44 | 0.15 | 0.971 | Cu 65% |
| 25 | 3.69 to 4.00 | 2.43 | 0.15 | 0.969 | Cu 65% |
| 26 | 3.73 to 4.06 | 2.34 | 0.15 | 0.968 | Cu 64% |
| 27 | 3.80 to 4.14 | 2.38 | 0.17 | 0.967 | Cu 67% |
| 28 | 3.91 to 4.22 | 2.29 | 0.14 | 0.965 | Cu 70% |
| 29 | 3.98 to 4.28 | 2.28 | 0.13 | 0.964 | Cu 68% |
| 30 | 4.07 to 4.37 | 2.25 | 0.12 | 0.963 | Cu 68% |
| 31 | 4.14 to 4.45 | 2.22 | 0.12 | 0.961 | Cu 68% |
| 32 | 4.30 to 4.49 | 2.24 | 0.13 | 0.960 | Cu 67% |
| 33 | 4.37 to 4.58 | 2.24 | 0.13 | 0.958 | Cu 63% |
| 34 | 4.46 to 4.64 | 2.21 | 0.11 | 0.957 | Cu 60% |
| 35 | 4.48 to 4.73 | 2.25 | 0.11 | 0.956 | Cu 60% |
| 36 | 4.60 to 4.86 | 2.20 | 0.11 | 0.954 | Cu 59% |
| 37 | 4.68 to 5.15 | 2.19 | 0.09 | 0.952 | Cu 52% |
| 38 | 4.77 to 5.25 | 2.19 | 0.08 | 0.950 | Zn 51% |
| 39 | 4.84 to 5.32 | 2.17 | 0.07 | 0.947 | Zn 53% |
| 40 | 4.92 to 5.46 | 2.16 | 0.07 | 0.945 | Zn 51% |
| 41 | 4.98 to 5.48 | 2.20 | 0.07 | 0.943 | Zn 50% |
| 42 | 5.13 to 5.56 | 2.16 | 0.06 | 0.941 | Zn 49% |
| 43 | 5.30 to 5.60 | 2.15 | 0.06 | 0.939 | Zn 47% |
| 44 | 5.39 to 5.69 | 2.16 | 0.06 | 0.937 | Zn 50% |
| 45 | 5.53 to 5.77 | 2.15 | 0.06 | 0.935 | Zn 48% |
| 46 | 5.60 to 5.86 | 2.14 | 0.07 | 0.932 | Zn 52% |
| 47 | 5.71 to 5.99 | 2.15 | 0.07 | 0.931 | Zn 56% |
| 48 | 5.85 to 6.04 | 2.17 | 0.07 | 0.928 | Zn 55% |
| 49 | 5.89 to 6.18 | 2.15 | 0.06 | 0.925 | Zn 56% |
| 50 | 6.06 to 6.32 | 2.10 | 0.07 | 0.922 | Zn 55% |
| 51 | 6.19 to 6.47 | 2.11 | 0.04 | 0.919 | Zn 52% |
| 52 | 6.26 to 6.53 | 2.11 | 0.04 | 0.917 | Zn 53% |
| 53 | 6.35 to 6.63 | 2.09 | 0.03 | 0.915 | Zn 54% |
| 54 | 6.43 to 6.78 | 2.11 | 0.03 | 0.911 | Zn 54% |
| 55 | 7.90 to 8.12 | 1.68 | 0.04 | 0.874 | Si 77% |
| 56 | 8.07 to 8.26 | 1.68 | 0.05 | 0.869 | Si 77% |
| 57 | 8.23 to 8.59 | 1.78 | 0.06 | 0.862 | Si 81% |
| 58 | 8.53 to 8.79 | 1.60 | 0.07 | 0.854 | Si 80% |
| 59 | 8.66 to 8.91 | 1.56 | 0.11 | 0.851 | Si 80% |
| 60 | 8.70 to 8.96 | 1.72 | 0.14 | 0.848 | Si 82% |
| 61 | 8.90 to 9.08 | 1.57 | 0.15 | 0.844 | Si 83% |
| 62 | 9.03 to 9.22 | 1.83 | 0.07 | 0.840 | Si 81% |
| 63 | 9.18 to 9.43 | 1.64 | 0.08 | 0.834 | Si 81% |
| 64 | 9.47 to 9.62 | 1.75 | 0.01 | 0.826 | Si 85% |
| 65 | 9.68 to 9.86 | 1.71 | 0.03 | 0.819 | Si 81% |
| 66 | 9.90 to 10.01 | 1.62 | 0.02 | 0.813 | Si 87% |

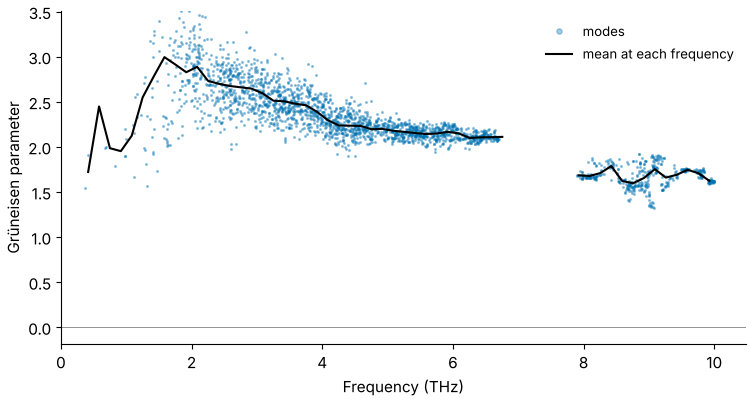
The volume Grüneisen parameters of 2,500 modes of F1 picked at random from the mesh, of which 15 lie outside the plot. A positive one softens as the crystal swells. Modes with a negative one hold 0.0% of the heat capacity at 300 K.

### Expansion to first order

Warming at a fixed cell builds up a thermal pressure, positive in compression, whose slope with temperature is Σ c·γᵢ/V over the modes, where c is a mode's heat capacity. Letting the cell yield turns that into α = S·Σ c·γ/V. At 300 K, Cv = 2.8208 k per atom and V = 12.950 Å³ per atom, so Cv/V = 3.0075 MPa/K.

| Direction | γ, weighted by heat capacity | Thermal pressure's slope (MPa/K) | α (10⁻⁶/K) |
| --- | --- | --- | --- |
| xx | 2.044 | 6.148 | −2.55 |
| yy | 2.479 | 7.456 | 47.80 |
| zz | 2.320 | 6.977 | 14.62 |
| yz | 0.000 | 0.000 | 0.00 |
| xz | −0.008 | −0.023 | 0.24 |
| xy | 0.000 | 0.000 | 0.00 |

The first three add up to a volume coefficient of 59.9×10⁻⁶/K, and the shears are engineering strains. The tensor's principal values are −2.6, 14.6, 47.8×10⁻⁶/K. Zero-point motion alone swells the static cell by 0.67% in volume. The heat capacity at constant pressure adds T·V·α·C·α, which is 0.1246 k per atom at 300 K.

| T (K) | γ = αBV/Cv | α along a (10⁻⁶/K) | along b | along c | α volume | Volume over the static one (%) | Cp (J/(K mol of atoms)) |
| --- | --- | --- | --- | --- | --- | --- | --- |
| 30 | 3.046 | −8.66 | 17.56 | 0.34 | 9.25 | 0.680 | 2.790 |
| 40 | 2.885 | −11.29 | 26.15 | 1.28 | 16.15 | 0.692 | 5.150 |
| 50 | 2.769 | −12.27 | 32.27 | 2.66 | 22.66 | 0.712 | 7.544 |
| 75 | 2.593 | −11.44 | 40.48 | 6.31 | 35.35 | 0.785 | 12.613 |
| 100 | 2.499 | −9.42 | 43.92 | 9.05 | 43.56 | 0.885 | 16.188 |
| 125 | 2.444 | −7.58 | 45.56 | 10.87 | 48.85 | 1.001 | 18.638 |
| 150 | 2.410 | −6.14 | 46.43 | 12.08 | 52.36 | 1.128 | 20.341 |
| 200 | 2.372 | −4.27 | 47.25 | 13.47 | 56.46 | 1.401 | 22.460 |
| 250 | 2.353 | −3.20 | 47.61 | 14.20 | 58.62 | 1.689 | 23.688 |
| 300 | 2.342 | −2.55 | 47.80 | 14.62 | 59.87 | 1.985 | 24.489 |
| 350 | 2.335 | −2.14 | 47.91 | 14.88 | 60.66 | 2.287 | 25.067 |
| 400 | 2.331 | −1.86 | 47.98 | 15.05 | 61.18 | 2.592 | 25.517 |
| 450 | 2.327 | −1.66 | 48.03 | 15.18 | 61.54 | 2.898 | 25.889 |
| 500 | 2.325 | −1.52 | 48.06 | 15.26 | 61.81 | 3.207 | 26.212 |
| 600 | 2.322 | −1.33 | 48.10 | 15.38 | 62.16 | 3.827 | 26.768 |

Under 30 K the mesh is too coarse for the few modes that count. By 700 K the strain from warming has passed 1.7% in the mean or 3% in one direction, and a theory of first order gives no value.

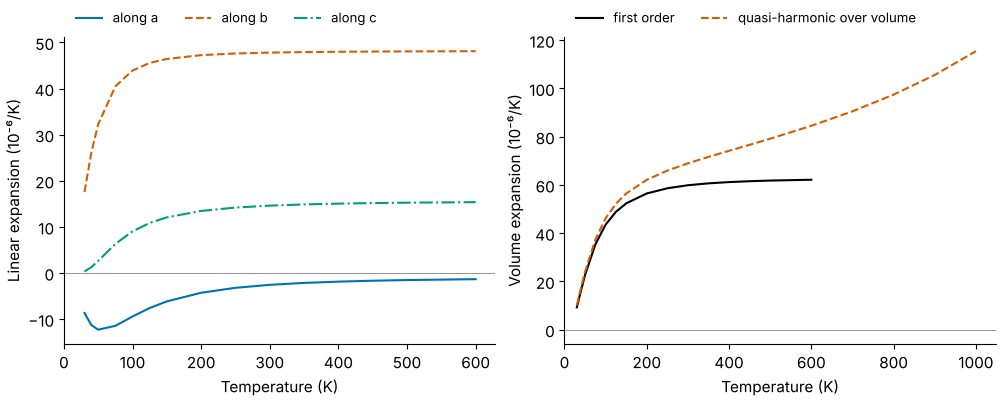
The coefficients of thermal expansion of F1, along the conventional cell's axes to first order (left) and of its volume (right). The first-order curves end before the strain from warming passes 1.7% in the mean or 3% in one direction. The quasi-harmonic curve ends where its least free energy leaves the volumes in the fit, or at 1,000 K.

### The quasi-harmonic approximation over volume

At each of these volumes the cell's shape and the atoms were relaxed in the static potential, and the phonons were calculated again. Energies are in meV per atom, the static one being measured from the static minimum.

| Change (%) | Volume (Å³/atom) | Static energy | Static pressure (GPa) | Lowest mode (THz) | Mean (THz) | Phonons' free energy at 0 K | 300 K | 600 K | 900 K | In the fit |
| --- | --- | --- | --- | --- | --- | --- | --- | --- | --- | --- |
| −3.5 | 12.496 | 6.25 | 4.573 | 0.37 | 5.339 | 33.12 | −17.47 | −146.62 | −315.45 | yes |
| −2.0 | 12.691 | 1.98 | 2.498 | 0.36 | 5.179 | 32.13 | −20.18 | −151.81 | −323.17 | yes |
| −1.0 | 12.820 | 0.48 | 1.212 | 0.35 | 5.073 | 31.47 | −22.06 | −155.44 | −328.56 | yes |
| 0.0 | 12.950 | 0.00 | 0.000 | 0.34 | 4.969 | 30.82 | −23.94 | −159.06 | −333.95 | yes |
| 1.0 | 13.079 | 0.47 | −1.141 | 0.33 | 4.866 | 30.19 | −25.84 | −162.72 | −339.41 | yes |
| 2.0 | 13.209 | 1.83 | −2.218 | 0.33 | 4.766 | 29.57 | −27.75 | −166.41 | −344.90 | yes |
| 3.5 | 13.403 | 5.44 | −3.714 | 0.32 | 4.620 | 28.66 | −30.60 | −171.93 | −353.14 | yes |
| 5.0 | 13.597 | 10.79 | −5.088 | 0.30 | 4.479 | 27.79 | −33.46 | −177.48 | −361.40 | yes |
| 7.0 | 13.856 | 20.37 | −6.737 | 0.28 | 4.294 | 26.64 | −37.45 | −185.23 | −372.97 | yes |
| 9.5 | 14.180 | 35.85 | −8.542 | 0.27 | 4.070 | 25.25 | −42.40 | −194.88 | −387.38 | yes |

The static energy is fitted by a third-order Birch–Murnaghan curve, which gives the calculated pressures within 0.01 GPa, and the phonons' free energy by a parabola, which misses it at 300 K by at most 0.043 meV per atom. Their sum F is least at the equilibrium volume. There B = V·∂²F/∂V², α = (∂s/∂V)/B with s the entropy, and Cp = Cv + T·V·B·α².

| T (K) | Volume (Å³/atom) | B (GPa) | α volume (10⁻⁶/K) | The same to first order | Cp (J/(K mol of atoms)) |
| --- | --- | --- | --- | --- | --- |
| 0 | 13.0373 | 115.0 | 0.0 | 0.0 | 0.000 |
| 50 | 13.0427 | 114.4 | 24.1 | 22.7 | 7.742 |
| 75 | 13.0532 | 113.6 | 37.4 | 35.4 | 12.825 |
| 100 | 13.0667 | 112.7 | 46.2 | 43.6 | 16.391 |
| 125 | 13.0831 | 111.7 | 52.2 | 48.9 | 18.832 |
| 150 | 13.1008 | 110.7 | 56.5 | 52.4 | 20.529 |
| 200 | 13.1399 | 108.5 | 62.1 | 56.5 | 22.650 |
| 250 | 13.1820 | 106.3 | 65.9 | 58.6 | 23.901 |
| 300 | 13.2266 | 104.1 | 69.0 | 59.9 | 24.746 |
| 350 | 13.2729 | 101.8 | 71.6 | 60.7 | 25.388 |
| 400 | 13.3218 | 99.5 | 74.2 | 61.2 | 25.923 |
| 450 | 13.3718 | 97.2 | 76.6 | 61.5 | 26.402 |
| 500 | 13.4240 | 94.8 | 79.2 | 61.8 | 26.856 |
| 600 | 13.5343 | 89.9 | 84.5 | 62.2 | 27.754 |
| 700 | 13.6534 | 84.9 | 90.5 | none | 28.713 |
| 800 | 13.7822 | 79.8 | 97.4 | none | 29.797 |
| 900 | 13.9223 | 74.4 | 105.6 | none | 31.071 |
| 1000 | 14.0768 | 68.8 | 115.4 | none | 32.618 |

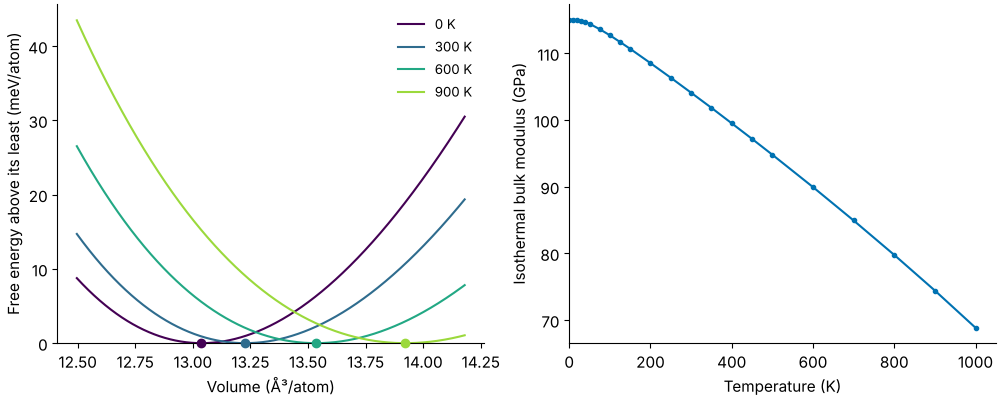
The fitted quasi-harmonic free energy of F1 against volume, each curve measured from its own lowest value, with a dot on each minimum that lies inside the range (left). The bulk modulus is the curvature at the minimum (right).

### Error bars

The first-order calculation was repeated with a supercell of 1232 atoms, a mesh of 8×8×6 and strains of ±1.0%. Its lowest mode is 0.38 THz. At 300 K the two runs give the following.

| Run | α along a (10⁻⁶/K) | along b | along c | α volume | γ = αBV/Cv | Static B (GPa) | Cp (J/(K mol of atoms)) | Entropy (J/(K mol of atoms)) |
| --- | --- | --- | --- | --- | --- | --- | --- | --- |
| Main | −2.55 | 47.80 | 14.62 | 59.87 | 2.34 | 117.63 | 24.49 | 34.20 |
| Repeated | −3.69 | 50.70 | 13.12 | 60.13 | 2.35 | 117.73 | 24.51 | 34.20 |

The fit over volume was repeated without an outer volume.

| Fit | B (GPa) | α volume (10⁻⁶/K) |
| --- | --- | --- |
| All volumes | 104.08 | 68.97 |
| Without the smallest | 104.19 | 69.02 |
| Without the largest | 104.04 | 69.04 |

The potential was tested against r²SCAN+rVV10 in a cell of 22 atoms of F1, at rest and with every atom moved at random by about 0.06 Å along each axis, one way and then the opposite way. The part of the forces that changes sign is harmonic, and the part that keeps its sign is anharmonic.

| Part | DFT's rms force (eV/Å) | The potential's over DFT's, by least squares | Rms miss |
| --- | --- | --- | --- |
| Harmonic | 0.4427 | 1.03 | 4% |
| Anharmonic | 0.0786 | 0.99 | 4% |

Scaling each set of constants to match DFT gives a further row. The expansion goes as the cubic constants over the square of the harmonic ones, γ as their plain ratio, B as the harmonic ones, and the entropy as −1.5R times their logarithm.

| Value | Source | Arithmetic | Change |
| --- | --- | --- | --- |
| Volume expansion, first order (10⁻⁶/K) | supercell, mesh and strain | 60.13 − 59.87 | 0.26 |
| Volume expansion, first order (10⁻⁶/K) | the two theories | 68.97 − 59.87 | 9.10 |
| Volume expansion, first order (10⁻⁶/K) | the potential against DFT | 59.87 × (1.03²/0.99 − 1) | 4.29 |
| Volume expansion, quasi-harmonic over volume (10⁻⁶/K) | the two theories | 59.87 − 68.97 | −9.10 |
| Volume expansion, quasi-harmonic over volume (10⁻⁶/K) | the fit's range | 69.04 − 68.97 | 0.07 |
| Volume expansion, quasi-harmonic over volume (10⁻⁶/K) | the potential against DFT | 68.97 × (1.03²/0.99 − 1) | 4.94 |
| Grüneisen parameter, αBV/Cv | supercell, mesh and strain | 2.35 − 2.34 | 0.01 |
| Grüneisen parameter, αBV/Cv | the two theories | 9.10 × 0.0391, which is BV/Cv in 10⁶ K | 0.36 |
| Grüneisen parameter, αBV/Cv | the potential against DFT | 2.34 × (1.03/0.99 − 1) | 0.09 |
| Cp (J/(K mol of atoms)) | supercell, mesh and strain | 24.51 − 24.49 | 0.02 |
| Cp (J/(K mol of atoms)) | the expansion's bar | 2 × 10.06/64.98 × 1.04, which is Cp − Cv; 64.98 is the sum of the principal expansions without their signs | 0.32 |
| Vibrational entropy (J/(K mol of atoms)) | supercell, mesh and strain | 34.20 − 34.20 | 0.00 |
| Vibrational entropy (J/(K mol of atoms)) | the potential against DFT | 1.5R × ln 1.03 | 0.37 |
| Static bulk modulus (GPa) | supercell, mesh and strain | 117.73 − 117.63 | 0.10 |
| Static bulk modulus (GPa) | the potential against DFT | 117.63 × (1/1.03 − 1) | −3.43 |
| Bulk modulus, quasi-harmonic over volume (GPa) | the fit's range | 104.19 − 104.08 | 0.11 |
| Bulk modulus, quasi-harmonic over volume (GPa) | the potential against DFT | 104.08 × (1/1.03 − 1) | −3.03 |

A value's bar is the root of the sum of the squares of its changes, and at least one in the last place that is printed.

## The polymorph's values

| At 300 K | Value | Error bar | The bar covers |
| --- | --- | --- | --- |
| Volume expansion, first order (10⁻⁶/K) | 59.9 | ±10.1 | supercell, mesh and strain; the two theories; the potential against DFT |
| Volume expansion, quasi-harmonic over volume (10⁻⁶/K) | 69.0 | ±10.4 | the two theories; the fit's range; the potential against DFT |
| Grüneisen parameter, αBV/Cv | 2.34 | ±0.37 | supercell, mesh and strain; the two theories; the potential against DFT |
| Cp (J/(K mol of atoms)) | 24.49 | ±0.32 | supercell, mesh and strain; the expansion's bar |
| Vibrational entropy (J/(K mol of atoms)) | 34.20 | ±0.37 | supercell, mesh and strain; the potential against DFT |
| Static bulk modulus (GPa) | 117.6 | ±3.4 | supercell, mesh and strain; the potential against DFT |
| Bulk modulus, quasi-harmonic over volume (GPa) | 104.1 | ±3.0 | the fit's range; the potential against DFT |
| Cp (J/(g K)) | 0.424 | ±0.006 | supercell, mesh and strain; the expansion's bar |
| Debye temperature of the hot limit, from the mean square frequency (K) | 339 | not calculated | nothing |

The linear expansion of F1 at 300 K, to first order and in 10⁻⁶/K, is:

| Run | Along a | Along b | Along c | Least principal value | Middle | Greatest |
| --- | --- | --- | --- | --- | --- | --- |
| Main | −2.6 | 47.8 | 14.6 | −2.6 | 14.6 | 47.8 |
| Repeated with other settings | −3.7 | 50.7 | 13.1 | −3.7 | 13.1 | 50.7 |

As a test, six supercells were drawn from the harmonic phonons' own distribution of displacements, with zero-point motion. This is the rms force that the harmonic constants miss in them, as a share of the whole, at the first of 100, 300 and 600 K where it passes 40%. The test's supercell is smaller than the phonons', and has harmonic constants of its own. A large share need not shift an element's mean frequency much.

| T (K) | All atoms of F1 | Si | Cu | Zn |
| --- | --- | --- | --- | --- |
| 600 | 42% | 38% | 43% | 43% |

No bar covers anharmonicity beyond the quasi-harmonic level or the functional's error. The test against DFT enters only as overall ratios of the forces in a fixed cell, and strains nothing, so the potential's error can be far over these bars, most of all in the bulk modulus. In F1 42% of the rms force at 600 K isn't harmonic, so its values at that temperature and above are rough. Values above room temperature assume that the phase survives. The electrons' heat capacity is left out.
